# Photoelasticity: K7Na7Tl7Ag7Hg8O18, polymorph F1

The nominal charges in K7Na7Tl7Ag7Hg8O18 are K +1, Na +1, Tl +1, Ag +1, Hg +1 and O -2.

The state of this polymorph that was run is F1-1.

The modes are from r²SCAN+rVV10, and the response to a field from r²SCAN, in our DFT code.

A strain changes the refractive indices. The photoelastic tensor p is the slope of the inverse of ε∞ against the strain.

The relaxed cell was strained in each of the six ways, in both senses, with the atoms held at their fractional places. The stress in GPa, positive in tension, and the forces in eV/Å are from r²SCAN+rVV10 on a mesh of 4×4×3 k-points. ε∞ is from r²SCAN on a mesh of 3×3×3. That was only the starting mesh: at a gap of 0.88 eV our DFT code was left to choose the final one, which needn't settle ε∞ itself, and a finer start needn't end on a finer mesh. Shears are engineering strains, and tensors are listed as xx, yy, zz, yz, xz and xy. Our DFT code returned:

```
strain xx +1%
stress 0.9802 0.3914 0.3840 -0.0190 0.0082 -0.0479
ε∞ 7.421516 7.658275 7.459744 0.501812 -0.148539 0.328982
O1 -0.26931 0.08388 -0.06252
O2 -0.04082 0.00856 -0.01423
O3 0.02551 -0.01692 -0.01482
O4 -0.01774 0.00029 0.01760
O5 -0.06944 0.04688 -0.01664
O6 0.02932 -0.00882 -0.00885
O7 -0.00584 -0.01321 -0.00188
O8 0.00282 0.00597 0.02326
O9 -0.02497 0.00647 -0.00077
O10 -0.01952 -0.01173 0.02934
O11 -0.01908 -0.02845 0.00672
O12 0.02346 0.00219 -0.02582
O13 0.03726 0.02139 -0.01927
O14 0.08531 0.01639 0.01201
O15 0.04462 0.00069 -0.00500
O16 0.04726 -0.00750 0.01471
O17 0.27489 -0.07877 0.05564
O18 -0.00096 0.06976 -0.02206
Na1 -0.02551 0.01119 0.00263
Na2 -0.00585 0.00125 -0.00976
Na3 0.04403 -0.00014 -0.00478
Na4 -0.01117 0.00223 -0.00999
Na5 -0.02696 0.00515 -0.01396
Na6 -0.03778 0.00913 -0.00553
Na7 0.00989 -0.00855 -0.00795
K1 -0.00225 -0.00985 0.02103
K2 -0.01956 -0.02357 0.00823
K3 0.00048 0.02673 -0.00580
K4 0.01536 -0.00399 0.00469
K5 -0.01496 0.00749 0.00339
K6 -0.00618 -0.00063 -0.01762
K7 -0.00833 0.01032 -0.00497
Ag1 -0.02207 0.00186 0.00988
Ag2 -0.00565 0.00442 0.01145
Ag3 -0.02084 0.01804 -0.04200
Ag4 0.01960 -0.04364 0.02599
Ag5 -0.02159 0.00850 -0.01555
Ag6 0.04671 -0.00903 0.00497
Ag7 0.05629 -0.00843 -0.04217
Hg1 -0.02559 -0.01980 0.01018
Hg2 -0.02076 0.01483 0.02696
Hg3 -0.01664 0.00507 0.01537
Hg4 -0.02077 -0.01068 -0.01331
Hg5 0.00274 0.00898 -0.02157
Hg6 -0.00408 -0.01573 0.01369
Hg7 0.00832 -0.00012 0.02613
Hg8 -0.02148 -0.00895 0.01126
Tl1 -0.08842 0.00317 0.02546
Tl2 -0.00747 -0.04899 0.05109
Tl3 -0.07951 0.02179 -0.00266
Tl4 0.07809 -0.02032 -0.02109
Tl5 0.06110 0.01771 0.02663
Tl6 0.02594 0.00844 0.00324
Tl7 0.04212 -0.05095 -0.03096

strain xx -1%
stress -1.0706 -0.4174 -0.4109 0.0220 -0.0129 0.0583
ε∞ 7.503378 7.762156 7.553280 0.517384 -0.133083 0.331577
O1 0.29852 -0.09494 0.06961
O2 0.04349 -0.00758 0.01635
O3 -0.02818 0.01656 0.01868
O4 0.01987 -0.00213 -0.01609
O5 0.07273 -0.05235 0.01660
O6 -0.03270 0.01184 0.00993
O7 0.00751 0.01207 0.00173
O8 -0.00208 -0.00564 -0.02521
O9 0.02796 -0.00936 -0.00030
O10 0.01927 0.01642 -0.03176
O11 0.02299 0.02895 -0.00584
O12 -0.02680 -0.00293 0.02762
O13 -0.04096 -0.02768 0.02483
O14 -0.08982 -0.01488 -0.01282
O15 -0.04997 -0.00222 0.00575
O16 -0.05531 0.00713 -0.01567
O17 -0.30823 0.09048 -0.06362
O18 0.00310 -0.07673 0.02377
Na1 0.03328 -0.01288 -0.00364
Na2 0.00695 -0.00191 0.01266
Na3 -0.04994 0.00178 0.00500
Na4 0.01439 -0.00329 0.01123
Na5 0.03197 -0.00511 0.01237
Na6 0.03863 -0.01021 0.00602
Na7 -0.01130 0.01064 0.00781
K1 0.00248 0.01010 -0.02169
K2 0.02043 0.02463 -0.00792
K3 0.00128 -0.02722 0.00698
K4 -0.01749 0.00465 -0.00532
K5 0.01538 -0.00718 -0.00288
K6 0.00688 0.00032 0.01890
K7 0.01103 -0.00922 0.00354
Ag1 0.02837 -0.00201 -0.01517
Ag2 0.00774 -0.00244 -0.01605
Ag3 0.02062 -0.01919 0.04539
Ag4 -0.02202 0.04440 -0.02678
Ag5 0.02738 -0.01038 0.01554
Ag6 -0.05077 0.01166 -0.00668
Ag7 -0.06224 0.01124 0.04835
Hg1 0.02742 0.02098 -0.01057
Hg2 0.02120 -0.01558 -0.02853
Hg3 0.01923 -0.00722 -0.01534
Hg4 0.02680 0.01060 0.01452
Hg5 -0.00190 -0.01131 0.02164
Hg6 0.00186 0.01681 -0.01484
Hg7 -0.01012 -0.00003 -0.02949
Hg8 0.02241 0.01077 -0.01293
Tl1 0.09992 -0.00048 -0.02879
Tl2 0.00638 0.05178 -0.05530
Tl3 0.08712 -0.02445 0.00356
Tl4 -0.08749 0.02677 0.02272
Tl5 -0.06556 -0.01833 -0.02901
Tl6 -0.03396 -0.00860 -0.00038
Tl7 -0.04773 0.05290 0.03157

strain yy +1%
stress 0.3906 1.1921 0.4985 0.0136 -0.0424 0.0309
ε∞ 7.464489 7.770584 7.526396 0.501779 -0.152878 0.341226
O1 -0.01863 -0.00838 -0.00567
O2 -0.02148 0.14947 0.06836
O3 -0.01716 -0.06022 -0.00052
O4 -0.01948 0.00220 -0.00930
O5 0.00398 0.04822 0.00793
O6 -0.00847 -0.01624 -0.00546
O7 -0.00812 -0.11484 -0.07932
O8 -0.04041 -0.03201 0.09110
O9 0.00873 -0.04504 -0.01854
O10 -0.07308 0.14046 0.07217
O11 0.05247 -0.23572 -0.04543
O12 0.03713 0.05785 -0.08476
O13 -0.01514 0.01049 0.00077
O14 0.03544 0.01891 -0.04151
O15 -0.00919 0.07900 0.00396
O16 -0.00037 -0.00627 -0.01851
O17 0.02381 0.02683 0.01265
O18 0.02321 0.04647 -0.01783
Na1 0.00515 -0.00850 -0.01298
Na2 -0.00149 0.02209 0.02422
Na3 0.01104 0.01661 0.00510
Na4 0.00522 0.02123 -0.01496
Na5 0.00136 0.00471 -0.00391
Na6 -0.02769 -0.01560 -0.01252
Na7 0.01621 0.00142 0.00720
K1 -0.01470 -0.05574 0.01614
K2 -0.00389 -0.00150 0.01246
K3 0.01624 0.02985 -0.00117
K4 0.00811 -0.00707 -0.00288
K5 -0.01841 0.00216 0.00652
K6 -0.00207 0.03743 -0.01953
K7 0.00654 0.03253 -0.00483
Ag1 0.04167 0.01209 -0.02160
Ag2 0.01507 -0.00554 -0.03141
Ag3 0.00508 -0.01306 -0.00527
Ag4 -0.00361 -0.04112 0.02604
Ag5 0.01788 -0.00704 0.03839
Ag6 0.01158 0.02168 -0.01303
Ag7 -0.00286 -0.02772 0.02115
Hg1 -0.00046 -0.01646 -0.00034
Hg2 -0.01021 0.06420 -0.00527
Hg3 -0.02756 -0.03863 0.00973
Hg4 0.01278 -0.00525 -0.00168
Hg5 -0.01057 0.04336 0.00508
Hg6 -0.01439 -0.02495 0.00353
Hg7 -0.00078 0.00627 -0.01495
Hg8 -0.01895 -0.03009 0.01725
Tl1 0.01387 -0.09561 0.05121
Tl2 -0.02721 -0.03117 0.02024
Tl3 -0.02376 -0.07429 0.02585
Tl4 0.00258 -0.01828 -0.03238
Tl5 0.04459 0.08082 0.00777
Tl6 0.00589 0.11927 -0.03382
Tl7 0.01455 -0.05931 0.00458

strain yy -1%
stress -0.4182 -1.2934 -0.5369 -0.0215 0.0489 -0.0327
ε∞ 7.459044 7.653015 7.489515 0.518005 -0.128242 0.319428
O1 0.02008 0.00951 0.00667
O2 0.02300 -0.16253 -0.07715
O3 0.01828 0.06361 0.00143
O4 0.02077 -0.00303 0.01117
O5 -0.00705 -0.05220 -0.01365
O6 0.00983 0.01876 0.00710
O7 0.01036 0.12217 0.08681
O8 0.04609 0.02803 -0.09995
O9 -0.00982 0.05174 0.01817
O10 0.08056 -0.15688 -0.08186
O11 -0.06042 0.26435 0.05426
O12 -0.04071 -0.06069 0.09041
O13 0.01908 -0.01224 0.00000
O14 -0.03681 -0.01745 0.04673
O15 0.01034 -0.09256 -0.00123
O16 0.00011 0.00522 0.02162
O17 -0.02642 -0.02725 -0.01321
O18 -0.02621 -0.04664 0.02096
Na1 -0.00502 0.00957 0.01432
Na2 0.00279 -0.02411 -0.02574
Na3 -0.01318 -0.02147 -0.00576
Na4 -0.00587 -0.02193 0.01714
Na5 -0.00382 -0.00483 0.00133
Na6 0.02819 0.01729 0.01341
Na7 -0.01808 -0.00466 -0.00892
K1 0.01545 0.06128 -0.01785
K2 0.00362 0.00177 -0.01225
K3 -0.01787 -0.03097 0.00193
K4 -0.00929 0.00840 0.00203
K5 0.02023 0.00045 -0.00650
K6 0.00208 -0.04159 0.01964
K7 -0.00578 -0.03329 0.00433
Ag1 -0.04423 -0.01258 0.02141
Ag2 -0.01276 0.00911 0.03162
Ag3 -0.00552 0.02096 0.00431
Ag4 0.00449 0.04362 -0.02699
Ag5 -0.01901 0.01112 -0.04005
Ag6 -0.01214 -0.02609 0.01626
Ag7 0.00291 0.02796 -0.02350
Hg1 0.00121 0.01758 -0.00007
Hg2 0.01243 -0.06858 0.00601
Hg3 0.03236 0.04251 -0.01045
Hg4 -0.01094 0.00304 0.00254
Hg5 0.01233 -0.05245 -0.00631
Hg6 0.01494 0.02646 -0.00325
Hg7 0.00082 -0.00717 0.01413
Hg8 0.01638 0.03506 -0.01682
Tl1 -0.02012 0.11141 -0.05437
Tl2 0.02841 0.03277 -0.01899
Tl3 0.02602 0.08758 -0.02734
Tl4 -0.00028 0.02140 0.03655
Tl5 -0.05017 -0.09093 -0.00723
Tl6 -0.00880 -0.13795 0.03643
Tl7 -0.01279 0.05730 -0.00924

strain zz +1%
stress 0.3841 0.5003 0.9323 -0.0270 -0.0532 0.0152
ε∞ 7.421199 7.699712 7.483771 0.502250 -0.141202 0.330851
O1 -0.00267 -0.01568 0.00823
O2 -0.03755 0.06964 0.00656
O3 0.00226 -0.08724 -0.03039
O4 0.02835 0.00709 -0.00788
O5 -0.01069 0.03571 -0.01294
O6 -0.00743 0.01733 -0.00668
O7 0.00114 -0.07120 -0.01715
O8 -0.03776 -0.05097 0.08590
O9 -0.00056 0.00257 -0.04476
O10 -0.02029 0.02081 0.06721
O11 -0.00391 -0.02509 -0.03510
O12 0.02167 0.09888 -0.12485
O13 -0.00407 0.02013 0.04561
O14 0.02926 0.05851 0.00321
O15 -0.00097 0.01547 0.12957
O16 -0.00860 0.01721 -0.00080
O17 0.00323 -0.00244 -0.01790
O18 0.04085 0.02653 -0.00434
Na1 0.02038 -0.00608 0.01318
Na2 -0.01071 0.00200 -0.01842
Na3 -0.00281 -0.01862 -0.01963
Na4 0.02043 0.00378 0.01310
Na5 -0.01316 -0.00560 -0.02185
Na6 -0.01126 -0.02647 -0.01580
Na7 0.00964 -0.00409 -0.01044
K1 -0.01673 0.00847 -0.03799
K2 -0.00763 0.00648 0.01385
K3 0.01421 0.00560 0.01265
K4 0.01948 -0.00144 0.00374
K5 -0.00661 0.00691 0.01491
K6 -0.00244 -0.01259 -0.02867
K7 0.00487 0.01771 0.00870
Ag1 -0.00728 0.01085 -0.01582
Ag2 0.03265 0.02359 -0.05276
Ag3 0.01573 -0.00743 -0.01884
Ag4 -0.00535 -0.03698 -0.00711
Ag5 -0.01427 0.04425 0.00151
Ag6 0.01187 0.00557 -0.01008
Ag7 -0.01846 0.00594 0.01384
Hg1 -0.00244 0.00522 0.02428
Hg2 -0.04113 -0.02534 0.04009
Hg3 -0.00562 0.01180 0.01382
Hg4 0.00010 -0.02245 0.01917
Hg5 0.01089 -0.02790 -0.02890
Hg6 0.01147 -0.01093 0.00505
Hg7 0.02904 -0.01992 0.03335
Hg8 -0.03064 0.01227 0.05522
Tl1 -0.00025 -0.04013 0.09411
Tl2 -0.00356 -0.02057 0.06063
Tl3 0.00348 -0.03228 0.10908
Tl4 0.00603 -0.02274 -0.13348
Tl5 0.02062 0.02783 0.05391
Tl6 0.01539 0.02029 -0.12290
Tl7 -0.03810 -0.01427 -0.10496

strain zz -1%
stress -0.4108 -0.5350 -1.0096 0.0322 0.0540 -0.0178
ε∞ 7.500265 7.720427 7.529515 0.516595 -0.139396 0.330128
O1 0.00141 0.01901 -0.00890
O2 0.04004 -0.07117 -0.00464
O3 -0.00287 0.09396 0.03546
O4 -0.03184 -0.01041 0.01363
O5 0.00725 -0.04050 0.01022
O6 0.00909 -0.01695 0.00684
O7 0.00100 0.07510 0.01296
O8 0.04165 0.05729 -0.09008
O9 0.00211 -0.00452 0.05308
O10 0.01892 -0.01681 -0.07306
O11 0.00499 0.02648 0.04055
O12 -0.02675 -0.10829 0.13207
O13 0.00624 -0.02279 -0.04903
O14 -0.02966 -0.06272 -0.00262
O15 0.00185 -0.01516 -0.15019
O16 0.00686 -0.02014 0.00110
O17 -0.00510 0.00335 0.01839
O18 -0.04398 -0.02958 0.00612
Na1 -0.02054 0.00632 -0.01833
Na2 0.01360 -0.00215 0.02262
Na3 0.00401 0.02209 0.02308
Na4 -0.02201 -0.00535 -0.01356
Na5 0.01146 0.00513 0.02015
Na6 0.01042 0.03005 0.01780
Na7 -0.00866 0.00555 0.01299
K1 0.01858 -0.01045 0.04394
K2 0.00797 -0.00619 -0.01641
K3 -0.01600 -0.00459 -0.01235
K4 -0.02203 0.00149 -0.00397
K5 0.00581 -0.00651 -0.01628
K6 0.00252 0.01222 0.03030
K7 -0.00424 -0.01868 -0.01194
Ag1 0.00964 -0.01249 0.01444
Ag2 -0.03391 -0.02333 0.05044
Ag3 -0.01742 0.01008 0.02020
Ag4 0.00626 0.03711 0.01087
Ag5 0.01669 -0.04682 -0.00054
Ag6 -0.01013 -0.00634 0.01319
Ag7 0.02324 -0.00793 -0.01245
Hg1 0.00429 -0.00548 -0.02644
Hg2 0.04287 0.02791 -0.04252
Hg3 0.01019 -0.01578 -0.01472
Hg4 0.00172 0.02280 -0.02111
Hg5 -0.01155 0.02618 0.03041
Hg6 -0.01286 0.01156 -0.00470
Hg7 -0.03231 0.02192 -0.03838
Hg8 0.03174 -0.01155 -0.06004
Tl1 -0.00476 0.04350 -0.10491
Tl2 0.00116 0.02120 -0.06377
Tl3 -0.00536 0.03876 -0.12349
Tl4 -0.00790 0.02544 0.14537
Tl5 -0.02083 -0.03179 -0.05893
Tl6 -0.01685 -0.02137 0.14247
Tl7 0.04399 0.01134 0.11471

strain yz +2%
stress -0.0514 -0.0007 -0.0887 0.7589 0.0461 -0.0680
ε∞ 7.454980 7.648120 7.495406 0.542202 -0.155603 0.306666
O1 0.03025 -0.01359 -0.02885
O2 -0.00580 0.12787 0.09446
O3 0.04288 0.04496 -0.08179
O4 -0.00320 0.00060 -0.01380
O5 0.09127 0.04236 0.01512
O6 -0.00526 0.00114 0.02850
O7 -0.00372 -0.13792 -0.09743
O8 0.02102 0.16771 -0.12850
O9 0.00315 -0.00133 0.00565
O10 -0.02272 0.10100 0.02593
O11 0.02802 -0.10406 -0.01333
O12 -0.10047 -0.14608 0.22222
O13 0.03593 0.00882 0.04065
O14 -0.11509 -0.07521 0.11300
O15 0.00112 -0.03022 -0.00402
O16 0.01090 -0.04255 0.00772
O17 -0.06469 -0.00191 0.00472
O18 -0.03888 0.00090 0.05123
Na1 -0.01469 -0.02978 -0.00735
Na2 -0.02412 0.05953 0.00396
Na3 0.00118 -0.00406 -0.03324
Na4 0.00118 -0.03144 0.01348
Na5 -0.00569 -0.00672 -0.02766
Na6 0.04634 -0.00978 -0.04887
Na7 0.01629 0.00258 0.00040
K1 0.00950 0.04871 0.01216
K2 0.01212 0.02024 0.00464
K3 -0.00565 0.00314 -0.00664
K4 0.02300 -0.00379 -0.00540
K5 0.02477 0.00457 -0.00029
K6 0.00079 -0.02402 -0.03437
K7 -0.01020 -0.00491 0.03903
Ag1 0.01297 -0.01982 -0.01808
Ag2 -0.00170 -0.06218 0.02139
Ag3 0.01373 -0.00589 0.00335
Ag4 0.01064 0.02358 -0.04198
Ag5 -0.00550 0.05904 0.07648
Ag6 -0.00858 -0.02287 -0.00454
Ag7 0.00567 0.05563 -0.02884
Hg1 0.01359 -0.02208 0.02050
Hg2 0.02349 -0.00188 -0.04233
Hg3 0.04602 -0.00836 0.01159
Hg4 -0.01252 0.00604 -0.02645
Hg5 0.00565 -0.02115 -0.00056
Hg6 0.00261 -0.00960 -0.02430
Hg7 -0.01825 -0.03705 -0.03212
Hg8 -0.04232 0.01423 0.02396
Tl1 -0.02436 0.07714 -0.05669
Tl2 0.02821 0.00310 -0.01774
Tl3 -0.03445 0.03619 -0.04398
Tl4 -0.07311 -0.03784 -0.04322
Tl5 0.00315 -0.00575 0.07117
Tl6 0.03362 -0.01726 0.02071
Tl7 0.04191 0.02998 -0.01964

strain yz -2%
stress 0.0306 -0.0709 0.0295 -0.7602 -0.0372 0.0615
ε∞ 7.472438 7.783853 7.528804 0.478095 -0.125645 0.357588
O1 -0.02969 0.01361 0.03158
O2 0.00703 -0.14645 -0.10259
O3 -0.04321 -0.03057 0.08866
O4 0.00489 0.00238 0.01988
O5 -0.09330 -0.04880 -0.02156
O6 0.00584 -0.00382 -0.02882
O7 0.00411 0.16021 0.10777
O8 -0.00940 -0.15329 0.10737
O9 -0.00264 0.00440 -0.00246
O10 0.02355 -0.10716 -0.03129
O11 -0.02967 0.10746 0.01414
O12 0.08763 0.12530 -0.19576
O13 -0.03134 -0.00849 -0.04220
O14 0.11035 0.06290 -0.10652
O15 -0.00139 0.02617 -0.00078
O16 -0.01183 0.03771 -0.00779
O17 0.06145 -0.00066 -0.00275
O18 0.03530 -0.00563 -0.04744
Na1 0.01175 0.03018 0.01018
Na2 0.02622 -0.06046 -0.00948
Na3 0.00098 0.00530 0.03383
Na4 -0.00387 0.02921 -0.01133
Na5 0.00597 0.00695 0.02587
Na6 -0.04765 0.01432 0.05214
Na7 -0.01711 -0.00342 -0.00100
K1 -0.00866 -0.04606 -0.01260
K2 -0.01167 -0.02115 -0.00485
K3 0.00319 -0.00079 0.00593
K4 -0.02585 0.00282 0.00496
K5 -0.02360 -0.00194 -0.00053
K6 -0.00006 0.02563 0.03675
K7 0.01024 0.00022 -0.04101
Ag1 -0.01281 0.02285 0.01661
Ag2 0.00041 0.05970 -0.01734
Ag3 -0.01278 0.00668 -0.00608
Ag4 -0.00879 -0.01991 0.04600
Ag5 0.00894 -0.07415 -0.08801
Ag6 0.01183 0.02181 0.00545
Ag7 -0.00279 -0.05022 0.02052
Hg1 -0.01379 0.02122 -0.02084
Hg2 -0.02320 0.00337 0.03622
Hg3 -0.04084 0.01122 -0.00592
Hg4 0.01339 -0.00584 0.02168
Hg5 -0.00618 0.02371 0.00239
Hg6 -0.00249 0.01280 0.02748
Hg7 0.01552 0.03900 0.03460
Hg8 0.03950 -0.01374 -0.02872
Tl1 0.01964 -0.07376 0.05312
Tl2 -0.02698 -0.00616 0.02392
Tl3 0.03254 -0.03204 0.04185
Tl4 0.07891 0.04347 0.05446
Tl5 -0.00311 0.00305 -0.07312
Tl6 -0.03061 0.02335 -0.02716
Tl7 -0.04385 -0.03253 0.01464

strain xz +2%
stress 0.0005 -0.1023 -0.1291 0.0438 0.6004 -0.0399
ε∞ 7.451263 7.676510 7.524783 0.530327 -0.105631 0.327514
O1 -0.10943 0.03475 0.01519
O2 -0.03869 -0.02540 -0.07580
O3 -0.01396 0.06187 0.01787
O4 0.04377 -0.00094 0.01883
O5 -0.02168 0.07915 -0.01059
O6 -0.01004 -0.01809 -0.01191
O7 0.00643 0.01314 0.03094
O8 0.03825 0.01751 -0.07543
O9 -0.00767 0.00424 -0.00853
O10 0.02872 -0.05680 -0.00520
O11 -0.00531 0.03564 -0.02550
O12 -0.01833 -0.09119 0.07286
O13 -0.00881 0.02120 0.01420
O14 0.05836 -0.10584 0.04490
O15 -0.02281 -0.00855 0.01836
O16 0.02181 -0.01446 -0.00689
O17 0.08792 -0.04856 0.00048
O18 -0.05378 -0.05001 0.10402
Na1 0.01075 -0.01562 0.04693
Na2 -0.00720 -0.01903 -0.02814
Na3 0.00401 0.00416 -0.01986
Na4 -0.01310 -0.00976 0.03667
Na5 -0.02506 -0.00251 -0.03449
Na6 -0.00605 0.04775 -0.01853
Na7 -0.00622 0.02139 0.01593
K1 0.02883 0.00440 -0.02738
K2 0.00412 0.00264 -0.01331
K3 -0.01180 0.00700 0.02012
K4 -0.00688 0.03264 0.04065
K5 -0.00404 0.01869 -0.00468
K6 -0.03241 0.00022 -0.00297
K7 0.00831 -0.00627 0.00481
Ag1 0.03246 0.03759 -0.01420
Ag2 0.01453 0.01273 0.05076
Ag3 -0.03585 -0.00705 0.00136
Ag4 0.00453 0.01270 -0.02020
Ag5 -0.03722 -0.00739 -0.01293
Ag6 0.00070 -0.00950 -0.00650
Ag7 -0.04251 0.03323 -0.04870
Hg1 -0.00218 -0.00241 -0.01468
Hg2 0.04386 0.00091 -0.06467
Hg3 0.03278 0.02473 -0.03606
Hg4 -0.01860 -0.01541 0.00458
Hg5 -0.02007 0.02851 0.01875
Hg6 0.00760 0.01727 0.01823
Hg7 0.02603 -0.03096 0.05645
Hg8 0.00381 -0.01103 -0.04717
Tl1 0.03021 -0.03188 -0.01048
Tl2 0.10164 0.05959 -0.00546
Tl3 -0.00665 -0.05142 -0.00575
Tl4 -0.03352 -0.08139 0.01138
Tl5 0.03524 -0.00141 0.03141
Tl6 0.00667 0.04133 0.01150
Tl7 -0.06144 0.04790 -0.05114

strain xz -2%
stress -0.0420 0.0799 0.0853 -0.0394 -0.6090 0.0386
ε∞ 7.474016 7.744974 7.492953 0.488472 -0.174153 0.334435
O1 0.11247 -0.03430 -0.01392
O2 0.04586 0.02740 0.08091
O3 0.01437 -0.05943 -0.01147
O4 -0.04489 0.00020 -0.02307
O5 0.02521 -0.08674 0.01110
O6 0.01196 0.01656 0.01290
O7 -0.00739 -0.01518 -0.03307
O8 -0.03866 -0.01785 0.07183
O9 0.00827 -0.00529 0.00860
O10 -0.02977 0.05866 0.00209
O11 0.00710 -0.03461 0.02746
O12 0.01687 0.08553 -0.06743
O13 0.01129 -0.02215 -0.01474
O14 -0.06362 0.10507 -0.04715
O15 0.02506 0.00763 -0.01629
O16 -0.02076 0.01166 0.00618
O17 -0.08946 0.04987 0.00375
O18 0.04678 0.04074 -0.09771
Na1 -0.01069 0.01319 -0.04661
Na2 0.00992 0.02054 0.03443
Na3 -0.00163 -0.00088 0.01849
Na4 0.00828 0.00901 -0.03700
Na5 0.02457 0.00418 0.03355
Na6 0.00659 -0.04264 0.01990
Na7 0.00738 -0.02023 -0.01690
K1 -0.02863 -0.00545 0.02569
K2 -0.00180 -0.00290 0.01295
K3 0.01001 -0.00717 -0.02092
K4 -0.00049 -0.03352 -0.04089
K5 0.00497 -0.01890 0.00386
K6 0.03126 0.00043 0.00382
K7 -0.00713 0.00518 -0.00539
Ag1 -0.02573 -0.03538 0.01383
Ag2 -0.01692 -0.01330 -0.05537
Ag3 0.03560 0.00925 -0.00387
Ag4 -0.00511 -0.01127 0.02109
Ag5 0.04168 0.00619 0.02010
Ag6 0.00200 0.01086 0.00849
Ag7 0.04310 -0.03297 0.04850
Hg1 0.00344 0.00283 0.01211
Hg2 -0.03962 -0.00032 0.06049
Hg3 -0.03005 -0.02988 0.03211
Hg4 0.02400 0.01360 -0.00395
Hg5 0.02141 -0.02792 -0.01718
Hg6 -0.00937 -0.01476 -0.01711
Hg7 -0.03346 0.03121 -0.06238
Hg8 -0.00243 0.01476 0.04761
Tl1 -0.03379 0.03292 0.01051
Tl2 -0.10169 -0.05314 -0.00571
Tl3 -0.00033 0.05251 0.00581
Tl4 0.03417 0.08381 -0.00429
Tl5 -0.03917 0.00020 -0.03670
Tl6 -0.01288 -0.03849 -0.01294
Tl7 0.06186 -0.04936 0.05392

strain xy +2%
stress -0.1281 0.0400 0.0217 -0.0632 -0.0377 0.6461
ε∞ 7.480352 7.754843 7.507775 0.493464 -0.121169 0.371941
O1 0.19267 -0.03052 0.04638
O2 -0.01014 -0.03615 -0.01570
O3 0.00066 -0.01462 0.04442
O4 0.00428 -0.04714 -0.00946
O5 0.07107 -0.01400 0.08811
O6 -0.01324 0.00511 -0.01899
O7 -0.00201 -0.03404 -0.01122
O8 0.01805 -0.05774 0.00610
O9 0.03642 0.00431 -0.00431
O10 -0.05283 -0.13510 -0.03644
O11 -0.01351 0.08817 0.03476
O12 -0.00998 0.07465 -0.10648
O13 0.01440 -0.00780 0.03550
O14 -0.02986 0.06218 -0.11130
O15 0.02795 -0.01340 -0.01200
O16 -0.05507 0.02260 -0.01808
O17 -0.16261 0.03529 -0.05049
O18 0.12793 0.01551 -0.03508
Na1 0.01489 0.02217 -0.02076
Na2 0.00568 -0.00223 -0.02331
Na3 -0.00942 0.01313 0.00652
Na4 0.00743 0.02458 0.00268
Na5 0.01211 0.01201 -0.00181
Na6 0.02722 -0.04715 0.04989
Na7 -0.02329 0.03143 0.02626
K1 -0.00857 -0.02054 0.00464
K2 -0.03589 -0.00397 0.00488
K3 0.04853 0.03132 0.00967
K4 -0.01929 0.00744 0.02015
K5 0.01371 -0.03390 0.02019
K6 -0.00169 0.00057 -0.00267
K7 0.00663 0.00635 -0.00561
Ag1 -0.01110 0.05863 0.02952
Ag2 -0.00449 -0.03528 0.03162
Ag3 0.02880 -0.02334 0.01543
Ag4 -0.02174 -0.00421 0.01212
Ag5 0.01478 0.04242 0.00730
Ag6 -0.03077 0.01599 -0.02735
Ag7 -0.03364 0.01897 0.02285
Hg1 -0.04023 -0.00070 -0.01195
Hg2 0.02343 -0.03160 0.03135
Hg3 0.01076 -0.05323 0.02269
Hg4 -0.00871 0.01345 -0.00796
Hg5 0.01528 -0.00604 0.00266
Hg6 -0.02508 -0.01852 0.02556
Hg7 0.00041 -0.02560 -0.03563
Hg8 -0.01806 0.04041 0.01377
Tl1 0.01939 0.03925 -0.02691
Tl2 -0.08280 -0.04902 0.02240
Tl3 0.05014 -0.03976 -0.02897
Tl4 -0.00458 -0.00389 -0.09114
Tl5 0.03484 0.07223 -0.00714
Tl6 0.00535 0.02096 0.04295
Tl7 -0.10420 0.01032 0.04042

strain xy -2%
stress 0.0838 -0.0874 -0.0443 0.0661 0.0408 -0.6496
ε∞ 7.447103 7.670584 7.509371 0.525885 -0.160604 0.289941
O1 -0.18369 0.03261 -0.04385
O2 0.01111 0.03850 0.01720
O3 0.00006 0.01694 -0.03900
O4 0.00211 0.04783 0.01087
O5 -0.06930 0.00755 -0.09408
O6 0.01179 -0.00173 0.01918
O7 0.00320 0.03058 0.00912
O8 -0.01636 0.05740 -0.00928
O9 -0.03639 -0.00978 0.00393
O10 0.05624 0.13924 0.03030
O11 0.01526 -0.08381 -0.03298
O12 0.00571 -0.07692 0.11071
O13 -0.00663 0.00620 -0.03419
O14 0.02548 -0.06472 0.11215
O15 -0.02553 0.01110 0.01242
O16 0.05175 -0.02178 0.01924
O17 0.15519 -0.03602 0.04974
O18 -0.12753 -0.02595 0.04020
Na1 -0.01528 -0.02532 0.02399
Na2 -0.00370 0.00176 0.02511
Na3 0.00513 -0.01331 -0.00801
Na4 -0.00738 -0.02564 -0.00075
Na5 -0.01526 -0.01338 -0.00087
Na6 -0.02363 0.04457 -0.04902
Na7 0.01906 -0.02922 -0.02726
K1 0.00835 0.02329 -0.00552
K2 0.03900 0.00673 -0.00509
K3 -0.05055 -0.03546 -0.00889
K4 0.01810 -0.00635 -0.02094
K5 -0.01286 0.03051 -0.02027
K6 0.00196 -0.00133 0.00346
K7 -0.00444 -0.00640 0.00534
Ag1 0.00582 -0.06257 -0.02884
Ag2 0.01099 0.04471 -0.03727
Ag3 -0.02619 0.02360 -0.01582
Ag4 0.01972 0.01048 -0.01135
Ag5 -0.01649 -0.04305 -0.00408
Ag6 0.02965 -0.01252 0.03066
Ag7 0.03045 -0.02066 -0.01915
Hg1 0.04000 0.00067 0.01333
Hg2 -0.02257 0.03047 -0.03418
Hg3 -0.00593 0.05131 -0.02535
Hg4 0.01181 -0.01446 0.00811
Hg5 -0.01581 0.00496 -0.00324
Hg6 0.02708 0.02321 -0.02642
Hg7 0.00043 0.02360 0.03377
Hg8 0.01779 -0.03743 -0.01537
Tl1 -0.02614 -0.04737 0.02990
Tl2 0.08765 0.05518 -0.02805
Tl3 -0.04838 0.04481 0.02606
Tl4 0.00012 0.00745 0.09411
Tl5 -0.04090 -0.07829 0.00655
Tl6 -0.00882 -0.01921 -0.04445
Tl7 0.09878 -0.00263 -0.04188
```

For the strain xx, ε∞ xx has the slope (7.421516 − 7.503378)/0.02 = -4.0931. The slope of the inverse is −ε∞⁻¹ (slope) ε∞⁻¹. Here and for the indices, ε∞ is the unstrained one of the permittivity's run, from a mesh of 3×3×3, whose xx, yy, zz, yz, xz and xy are 7.4501, 7.6983, 7.4958, 0.5074, -0.1393, 0.3289. With the light's pairs xx, yy, zz, yz, xz and xy as rows and the strains as columns, and averaged over the symmetry, p with the atoms held is:

```
 0.075  -0.002   0.072   0.007   0.009  -0.013
 0.087  -0.101   0.016   0.060   0.031  -0.035
 0.083  -0.035   0.040   0.020  -0.013  -0.002
 0.001   0.022   0.009  -0.033  -0.018   0.017
 0.017   0.022   0.004   0.014  -0.030  -0.016
-0.006  -0.016  -0.004   0.018   0.003  -0.032
```

The strain's forces shift the atoms by the inverse of the force constants times those forces, and the Raman tensors turn the shifts into a further change of ε∞, 4π/V times their product. That adds:

```
 0.072   0.141  -0.036  -0.054  -0.049   0.039
 0.062   0.194   0.085  -0.036  -0.018   0.030
 0.033   0.112   0.088  -0.034  -0.056   0.004
-0.005  -0.006   0.029  -0.004  -0.014  -0.010
-0.006   0.017  -0.023  -0.015  -0.003  -0.013
-0.007   0.026  -0.024  -0.036  -0.001   0.017
```

So the whole tensor is:

```
 0.147   0.138   0.035  -0.048  -0.040   0.026
 0.150   0.093   0.102   0.024   0.013  -0.005
 0.117   0.077   0.127  -0.015  -0.069   0.002
-0.003   0.016   0.038  -0.038  -0.032   0.006
 0.011   0.039  -0.020  -0.001  -0.034  -0.030
-0.013   0.010  -0.028  -0.018   0.002  -0.015
```

The strain yy was repeated from a mesh of 4×4×4, which returned these values of ε∞ for its two senses:

```
7.465660 7.772180 7.528236 0.501867 -0.152581 0.341713
7.459411 7.653314 7.489604 0.517293 -0.127943 0.319967
```

Its largest entry is p₂₁ = 0.150. The tests of the frequencies move the ions' part by up to 0.0003, and the Raman tensors' error by up to 0.0014. That repeat moves its column by up to 0.0015. In quadrature, and rounded up, that is ±0.003. The cutoff and the size of the strains weren't tested.

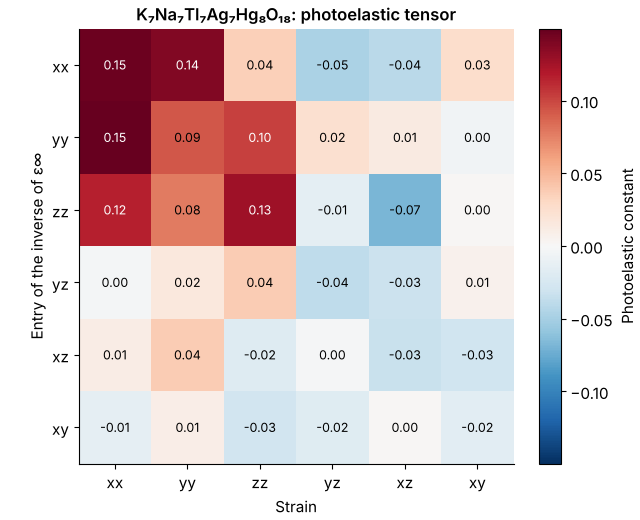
The photoelastic constants of polymorph F1 of K7Na7Tl7Ag7Hg8O18, with the atoms free: the change of each entry of the inverse of ε∞ for each strain.

The same stresses and forces give the elastic constants in GPa, with the atoms free:

```
57.3  30.2  30.7   0.9  -0.5   0.9
30.2  66.4  33.3   3.0   1.1  -0.7
30.7  33.3  44.4  -3.5  -4.0  -0.9
 0.9   3.0  -3.5  19.1   0.5   1.1
-0.5   1.1  -4.0   0.5  15.7  -0.5
 0.9  -0.7  -0.9   1.1  -0.5  13.8
```

Their inverse gives the strains for a pressure of 1 GPa as -0.7327, -0.4207, -1.4762, -0.1584, -0.3685, -0.0737%. Through p, ε∞ then changes by 0.10784, 0.18381 and 0.16108 along x, y and z, and over 2n that is 0.01975, 0.03312 and 0.02942 in the index for each GPa.

Sound bends light in proportion to n⁶p²/ρv³. The density ρ is 7317 kg/m³, and the speed v of a compression along each axis, taken as √(C/ρ) with that axis's own constant, is 2797, 3012 and 2464 m/s. With the light's polarisation as rows and the sound's direction as columns, the figures in 10⁻¹⁵ s³/kg are:

```
55.54  39.43   4.70
63.74  19.86  43.17
35.80  12.59  62.39
```

That leaves out the coupling to shear waves along an axis of low symmetry.

The error bars are numerical, and rounded up. They leave out the functional's own error, which is usually the larger, and all effects of temperature.

These are this log's own runs. The modes and the unstrained crystal's tensors are from those of the earlier logs, whose wall times name their builds.

```
Our DFT code, r²SCAN+rVV10, the stress and forces of a strained cell: 54 atoms (P1 at rest), 4×4×3 k-points, 500 eV, 56 s (median of 12 runs) on one NVIDIA H100 GPU
Our DFT code, r²SCAN, ε∞ of a strained cell: 54 atoms (P1 at rest), 3×3×3 k-points, 500 eV, 17.9 min (median of 12 runs) on one NVIDIA H100 GPU; the unmoved cell's ε∞ took 20 s, but in a newer build
Our DFT code, r²SCAN, ε∞ of a strained cell, from a finer mesh: 54 atoms (P1 at rest), 4×4×4 k-points, 500 eV, 29.9 min (median of 2 runs) on one NVIDIA H100 GPU
```
